# Inelastic neutron scattering: Rb2Sr2AsN, polymorph S1

The nominal charges in Rb2Sr2AsN are Rb +1, Sr +2, As -3 and N -3.

The phonons here are calculated in the learned interatomic potential that was used for the structure search.

A neutron that creates a phonon loses that phonon's energy, so the scattering at each momentum transfer Q maps the spectrum. For one mode of angular frequency ω and eigenvector e, the strength is |Σ b·exp(−Q·U·Q/2)·(Q·e)/√m|²·(n + 1)·ħ/(2ω). Σ runs over the primitive cell's N atoms, b is the natural element's coherent scattering length in pymatgen's table, U the atom's mean square displacement, m its mass and n the mode's occupation. The dynamical matrix is taken at Q with the atoms' positions in its phases, so e already holds the phase factor through which the atoms interfere. S(Q, E) is the sum of the strengths in an energy bin, averaged over the directions of Q, and divided by N and by the bin's width. Modes under 0.1 THz are left out.

## Polymorph S1

The phonons are the learned potential's, from a supercell of 1128 atoms. In each of 40 shells of Q, 0.25 1/Å thick, 100 vectors were drawn at random. The table gives S(Q, E) in thousandths of fm² per meV and atom, averaged over ranges of Q in 1/Å. Empty rows are skipped. Below the optical modes the scattering comes from few of the vectors, and is the least sure. Warming fills the low modes, but its thermal factor also weakens every one-phonon line, so the warm spectrum can lie under the cold one at high energies.

| Energy (meV) | 20 K, Q 0 to 2 | 20 K, Q 2 to 4 | 20 K, Q 4 to 6 | 20 K, Q 6 to 8 | 20 K, Q 8 to 10 | 300 K, Q 2 to 10 |
| --- | --- | --- | --- | --- | --- | --- |
| 0.0 to 1.5 | 1.7 | 17.4 | 79.8 | 183.5 | 223.6 | 563.0 |
| 1.5 to 2.9 | 3.8 | 34.9 | 94.4 | 256.8 | 345.3 | 653.2 |
| 2.9 to 4.4 | 9.2 | 79.8 | 213.1 | 389.7 | 566.9 | 717.9 |
| 4.4 to 5.9 | 15.5 | 122.6 | 307.8 | 532.7 | 738.0 | 734.4 |
| 5.9 to 7.3 | 18.8 | 148.6 | 346.0 | 614.5 | 910.4 | 690.6 |
| 7.3 to 8.8 | 10.1 | 84.5 | 211.4 | 376.0 | 553.3 | 398.7 |
| 8.8 to 10.2 | 11.7 | 95.3 | 251.9 | 428.2 | 639.4 | 420.2 |
| 10.2 to 11.7 | 7.0 | 57.2 | 142.5 | 238.8 | 376.6 | 243.8 |
| 11.7 to 13.2 | 4.0 | 35.7 | 83.5 | 158.7 | 226.0 | 155.8 |
| 13.2 to 14.6 | 3.7 | 32.3 | 89.8 | 147.6 | 230.9 | 147.8 |
| 14.6 to 16.1 | 3.5 | 30.1 | 74.3 | 124.4 | 189.3 | 110.4 |
| 16.1 to 17.6 | 4.0 | 34.7 | 85.5 | 143.7 | 213.5 | 126.3 |
| 17.6 to 19.0 | 4.0 | 21.7 | 54.5 | 112.9 | 155.4 | 87.3 |
| 19.0 to 20.5 | 1.1 | 7.4 | 19.8 | 36.4 | 51.9 | 29.7 |
| 20.5 to 22.0 | 1.6 | 11.4 | 29.6 | 50.9 | 74.6 | 40.9 |
| 22.0 to 23.4 | 1.5 | 10.1 | 28.3 | 46.2 | 77.0 | 36.9 |
| 23.4 to 24.9 | 1.0 | 4.6 | 11.7 | 22.6 | 28.8 | 15.3 |
| 27.8 to 29.3 | 0.7 | 5.9 | 14.4 | 31.3 | 40.0 | 20.0 |
| 29.3 to 30.7 | 1.7 | 6.7 | 17.5 | 33.0 | 63.5 | 24.9 |
| 30.7 to 32.2 | 1.7 | 6.5 | 26.4 | 54.5 | 75.9 | 33.1 |
| 32.2 to 33.7 | 3.0 | 16.1 | 46.8 | 78.9 | 124.5 | 54.1 |
| 33.7 to 35.1 | 4.0 | 23.9 | 49.3 | 104.8 | 140.1 | 62.9 |
| 35.1 to 36.6 | 7.4 | 48.5 | 135.6 | 232.0 | 295.9 | 131.8 |
| 36.6 to 38.1 | 3.1 | 25.1 | 66.8 | 99.8 | 151.4 | 64.2 |
| 38.1 to 39.5 | 2.7 | 18.8 | 44.9 | 88.3 | 127.3 | 48.7 |
| 39.5 to 41.0 | 2.6 | 17.3 | 37.0 | 55.3 | 91.7 | 37.0 |
| 41.0 to 42.4 | 0.3 | 2.4 | 4.8 | 11.0 | 11.1 | 5.5 |
| 42.4 to 43.9 | 1.6 | 11.3 | 21.8 | 41.4 | 72.5 | 23.1 |
| 43.9 to 45.4 | 3.3 | 18.9 | 45.7 | 86.1 | 106.4 | 42.3 |
| 45.4 to 46.8 | 1.5 | 9.9 | 23.7 | 49.6 | 86.2 | 27.3 |
| 46.8 to 48.3 | 1.0 | 7.1 | 12.0 | 22.8 | 34.1 | 12.3 |
| 48.3 to 49.8 | 1.1 | 5.3 | 19.4 | 31.7 | 53.9 | 18.3 |
| 49.8 to 51.2 | 1.6 | 11.9 | 26.2 | 43.9 | 65.9 | 25.4 |
| 51.2 to 52.7 | 3.0 | 20.5 | 52.4 | 90.9 | 121.5 | 49.4 |
| 52.7 to 54.1 | 0.3 | 2.3 | 10.6 | 14.7 | 15.8 | 7.6 |
| 54.1 to 55.6 | 5.8 | 31.8 | 89.7 | 142.5 | 204.2 | 80.2 |
| 55.6 to 57.1 | 0.7 | 4.3 | 8.4 | 24.8 | 29.1 | 11.1 |

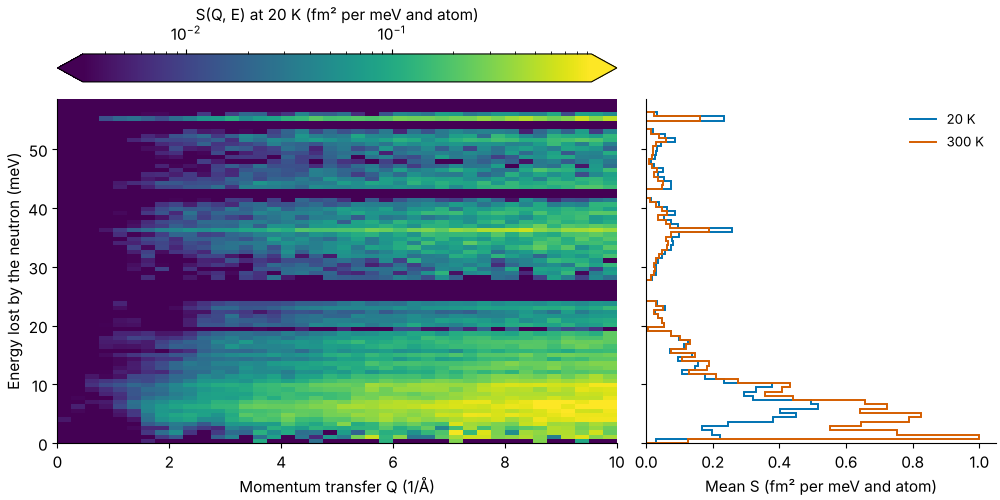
The coherent one-phonon scattering by a powder of S1 at 20 K (left, on a logarithmic scale), and its mean over Q from 2 to 10 1/Å at two temperatures (right). The speckle comes from sampling 100 vectors in each shell of Q.

These are the peaks of the mean spectrum at 20 K. A peak is a bin, 0.73 meV wide, that stands over three combined standard errors above the dip between it and any higher one. The search starts after the first bin that lies wholly above 0.1 THz, and at most the ten highest are listed.

| Energy (meV) | THz | S (fm² per meV and atom) | Standard error of S over ten batches of directions |
| --- | --- | --- | --- |
| 6.2 | 1.50 | 0.5157 | ±0.0110 |
| 9.9 | 2.39 | 0.3776 | ±0.0051 |
| 13.5 | 3.27 | 0.1562 | ±0.0044 |
| 15.0 | 3.63 | 0.1370 | ±0.0030 |
| 17.2 | 4.16 | 0.1254 | ±0.0038 |
| 36.2 | 8.76 | 0.2583 | ±0.0106 |
| 39.1 | 9.47 | 0.0877 | ±0.0038 |
| 44.3 | 10.70 | 0.0739 | ±0.0044 |
| 51.6 | 12.47 | 0.0874 | ±0.0047 |
| 55.2 | 13.36 | 0.2341 | ±0.0082 |

## Limits

As a test, six supercells were drawn from the harmonic phonons' own distribution of displacements, with zero-point motion. This is the rms force that the harmonic constants miss in them, as a share of the whole, at the first of 100, 300 and 600 K where it passes 40%. The test's supercell is smaller than the phonons', and has harmonic constants of its own. A large share need not shift an element's mean frequency much.

| T (K) | All atoms of S1 | N | As | Rb | Sr |
| --- | --- | --- | --- | --- | --- |
| 600 | 34% | 34% | 36% | 42% | 31% |

The bars cover the sampling alone. Incoherent scattering, absorption, scattering by several phonons and the modes' widths are left out, as is which Q and E an instrument can reach. For Rb in S1 42% of the rms force isn't harmonic at 600 K, so that element's motion is rough from there. No separate long-range electric term is added to the phonons, so the splitting of longitudinal from transverse optical modes is missing at Γ and rough near it.
